# The statistical mechanics of K2Ti3Al4SN8

The nominal charges in K2Ti3Al4SN8 are K +1, Ti +4, Al +3, S -2 and N -3. This works out the orderings within each of its polymorphs, which polymorph is lowest at each temperature, and whether it would split into other compounds. These energies come from a learned interatomic potential, not from DFT, and are for static structures at zero pressure. Heights are in meV per atom above the lowest state that the search found. A structure is given by its space group, its conventional cell in Å and degrees, and one atom of each site, with its Wyckoff position and fractional coordinates. Wave vectors and meshes refer to the primitive cell that was calculated, which isn't always the one printed. An atom's neighbours are those within 1.2 times the distance of its nearest, with each distance scaled by the two atoms' covalent radii, and any within the sum of those radii.

## Exchanges

The energy in eV to exchange two atoms and relax, from the cheapest to the dearest exchange tried:
In S1, in a cell of 36 atoms: N with S, 2.16 to 6.73; Al with K, 1.34 to 9.39; Al with Ti, 0.05 to 4.13; K with Ti, 0.70 to 7.36.
In S3, in a cell of 36 atoms: N with S, 1.52 to 6.51; Al with K, 4.33 to 10.64; Al with Ti, 0.05 to 4.07; K with Ti, 0.77 to 6.80.
In S30, in a cell of 36 atoms: N with S, 1.92 to 6.35; Al with K, 3.78 to 9.90; Al with Ti, 0.17 to 3.68; K with Ti, 0.47 to 7.24.

## Framework F1

Framework F1 was taken from state S1. In its cell of 36 atoms, Al and Ti share sites, which gives 3003 arrangements. With the shared sites taken as alike it has space group Cm, and 2 symmetry operations map the cell on itself. Symmetry leaves 3003 distinct ones, and all were relaxed. In 631 the atoms left the framework as they relaxed.

At 300 K, kT = 0.02585 eV. For F1, the 10 largest terms g exp(−ΔE/kT), with ΔE in eV for the cell of 36 atoms above its lowest ordering, and g the number of arrangements that an ordering stands for:
1 × exp(−0.0000/0.02585) = 1
1 × exp(−0.0013/0.02585) = 0.9498
1 × exp(−0.0513/0.02585) = 0.1373
1 × exp(−0.0544/0.02585) = 0.1218
1 × exp(−0.9363/0.02585) = 1.867e-16
1 × exp(−0.9409/0.02585) = 1.562e-16
1 × exp(−0.9931/0.02585) = 2.071e-17
1 × exp(−0.9975/0.02585) = 1.75e-17
1 × exp(−1.4083/0.02585) = 2.194e-24
1 × exp(−1.4106/0.02585) = 2.007e-24
The other 2993 orderings add 0.
Z = 2.209, so F = −kT ln Z = -0.0205 eV for the cell, or -0.57 meV/atom. The mean ΔE is 0.0068 eV, so S = ln Z + ⟨ΔE⟩/kT = 0.792 + 0.262 = 1.054 k for the cell, against ln 3003 = 8.007 k for a random arrangement.

At 900 K, kT = 0.07756 eV. For F1, the 10 largest terms g exp(−ΔE/kT), with ΔE in eV for the cell of 36 atoms above its lowest ordering, and g the number of arrangements that an ordering stands for:
1 × exp(−0.0000/0.07756) = 1
1 × exp(−0.0013/0.07756) = 0.983
1 × exp(−0.0513/0.07756) = 0.5159
1 × exp(−0.0544/0.07756) = 0.4957
1 × exp(−0.9363/0.07756) = 5.715e-06
1 × exp(−0.9409/0.07756) = 5.385e-06
1 × exp(−0.9931/0.07756) = 2.746e-06
1 × exp(−0.9975/0.07756) = 2.596e-06
1 × exp(−1.4083/0.07756) = 1.299e-08
1 × exp(−1.4106/0.07756) = 1.261e-08
The other 2993 orderings add 7.757e-08.
Z = 2.995, so F = −kT ln Z = -0.0851 eV for the cell, or -2.36 meV/atom. The mean ΔE is 0.0183 eV, so S = ln Z + ⟨ΔE⟩/kT = 1.097 + 0.236 = 1.333 k for the cell, against ln 3003 = 8.007 k for a random arrangement.

For F1 against temperature: the mean energy and the free energy of the arrangements (meV/atom above the lowest state, without vibrations), their entropy and heat capacity (k per atom), the lowest ordering's share, and the Warren–Cowley parameters of nearest shared sites (Al-Ti), which are negative where unlike neighbours are commoner than by chance. Where the atoms' sizes differ much, that shell can miss the longer bonds, and since the parameters are normalised by the overall composition they can then pass their usual bounds. An ordering's symmetry copies count as arrangements here. A random arrangement's entropy is 0.222 k per atom.
100 K: E 0.0, F -0.1, S 0.020, C 0.003, lowest 54%, α 0.52
200 K: E +0.1, F -0.3, S 0.024, C 0.011, lowest 50%, α 0.52
300 K: E +0.2, F -0.6, S 0.029, C 0.012, lowest 45%, α 0.52
450 K: E +0.3, F -1.0, S 0.033, C 0.008, lowest 40%, α 0.52
600 K: E +0.4, F -1.4, S 0.035, C 0.006, lowest 37%, α 0.52
750 K: E +0.5, F -1.9, S 0.036, C 0.004, lowest 35%, α 0.52
900 K: E +0.5, F -2.4, S 0.037, C 0.003, lowest 33%, α 0.52
1050 K: E +0.5, F -2.8, S 0.037, C 0.002, lowest 32%, α 0.52
1200 K: E +0.6, F -3.3, S 0.038, C 0.002, lowest 31%, α 0.52
1500 K: E +0.6, F -4.3, S 0.038, C 0.002, lowest 30%, α 0.52
1800 K: E +0.7, F -5.3, S 0.039, C 0.005, lowest 29%, α 0.52

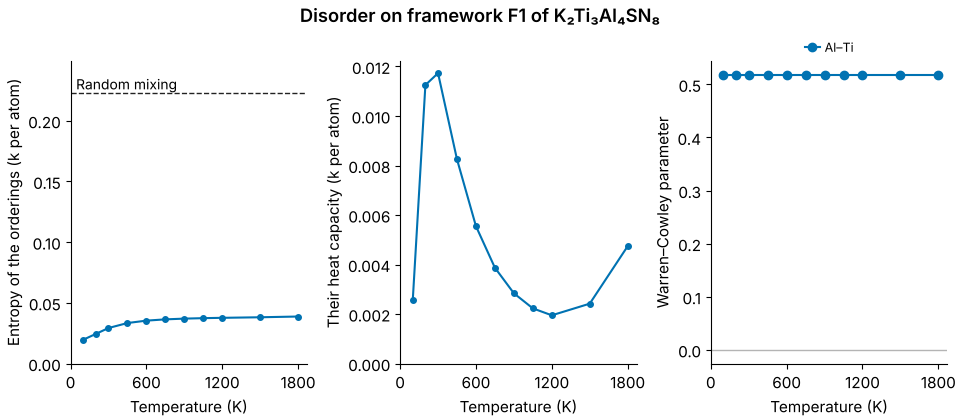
The orderings of framework F1 in equilibrium, without vibrations. Their entropy is 0.029 k per atom at 300 K and 0.037 at 900 K, against 0.222 for random mixing. A negative Warren–Cowley parameter means that unlike neighbours are commoner than by chance.

The lowest ordering of F1:
P1; a 3.143, b 5.265, c 29.945, α 91.2, β 93.0, γ 90.0
K 0.658 0.713 0.878
K 0.027 0.669 0.611
K 0.709 0.222 0.980
K 0.075 0.188 0.710
Ti 0.759 0.898 0.078
Ti 0.807 0.548 0.167
Ti 0.260 0.402 0.080
Ti 0.307 0.048 0.166
Ti 0.979 0.278 0.516
Ti 0.127 0.206 0.815
Al 0.852 0.911 0.262
Al 0.394 0.756 0.345
Al 0.936 0.929 0.429
Al 0.477 0.783 0.512
Al 0.606 0.692 0.772
Al 0.352 0.412 0.262
Al 0.894 0.256 0.345
Al 0.436 0.433 0.429
S 0.568 0.686 0.695
S 0.165 0.215 0.892
N 0.746 0.555 0.051
N 0.283 0.728 0.125
N 0.821 0.899 0.199
N 0.363 0.751 0.283
N 0.904 0.921 0.366
N 0.446 0.770 0.449
N 0.987 0.940 0.532
N 0.616 0.033 0.793
N 0.245 0.059 0.051
N 0.783 0.226 0.126
N 0.321 0.400 0.199
N 0.863 0.251 0.283
N 0.404 0.421 0.366
N 0.946 0.272 0.450
N 0.489 0.453 0.536
N 0.116 0.537 0.793
K has 5 or 7 S/N at 2.74–3.13 Å; Ti has 4 or 6 S/N at 1.84–2.30 Å; Al has 4 S/N at 1.86–2.30 Å.
Volume 13.74 Å³/atom. Energy 0.0 meV/atom.

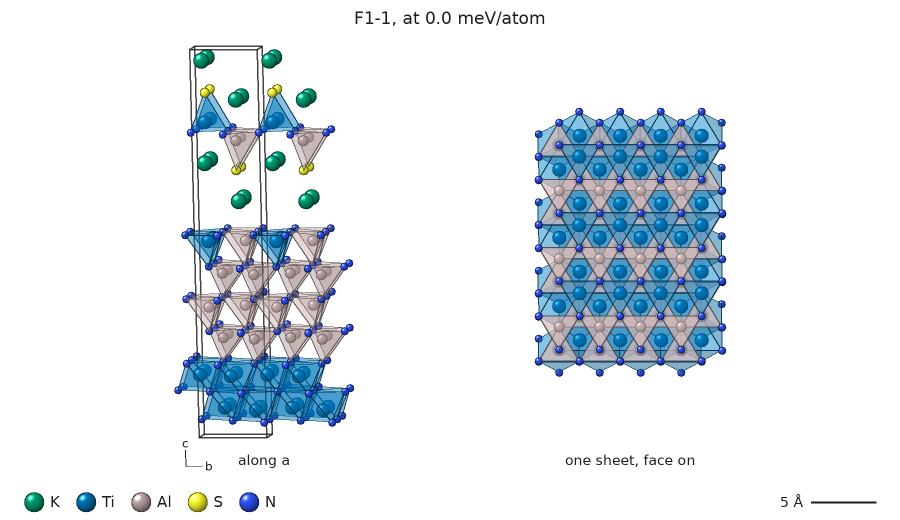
F1-1, at 0.0 meV/atom, seen along a (left) and as one sheet, face on (right), with its conventional cell outlined. Polyhedra are drawn round Ti and Al, and the bonds of K are left out.

The special quasirandom structure of F1, relaxed:
P1; a 3.112, b 5.317, c 30.542, α 91.9, β 92.9, γ 90.1
K 0.781 0.226 0.124
K 0.416 0.284 0.389
K 0.730 0.711 0.019
K 0.364 0.757 0.284
Ti 0.685 0.068 0.927
Ti 0.631 0.723 0.836
Ti 0.053 0.187 0.659
Ti 0.968 0.153 0.489
Ti 0.052 0.552 0.752
Ti 0.467 0.655 0.486
Al 0.599 0.036 0.751
Al 0.510 0.003 0.573
Al 0.830 0.251 0.220
Al 0.185 0.560 0.925
Al 0.133 0.216 0.833
Al 0.553 0.686 0.659
Al 0.011 0.508 0.574
Al 0.314 0.745 0.189
S 0.874 0.262 0.305
S 0.273 0.723 0.106
N 0.694 0.407 0.944
N 0.155 0.555 0.863
N 0.640 0.365 0.790
N 0.087 0.188 0.718
N 0.541 0.009 0.635
N 0.001 0.168 0.555
N 0.456 0.990 0.466
N 0.822 0.914 0.204
N 0.195 0.896 0.947
N 0.650 0.055 0.863
N 0.116 0.874 0.790
N 0.584 0.700 0.719
N 0.042 0.526 0.636
N 0.501 0.666 0.554
N 0.956 0.481 0.465
N 0.323 0.415 0.206
K has 5 or 7 S/N at 2.75–3.15 Å; Ti has 4 or 5 N at 1.78–2.27 Å (uncounted ones from 2.33); Al has 4 or 6 S/N at 1.81–2.59 Å; Ti–Ti contacts of 3.03 Å.
Volume 14.01 Å³/atom. Energy +139.9 meV/atom.

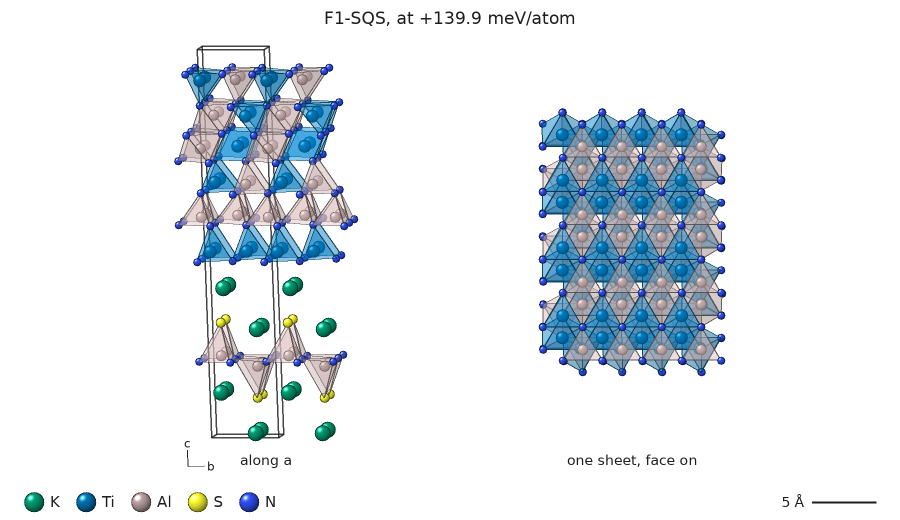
F1-SQS, at +139.9 meV/atom, seen along a (left) and as one sheet, face on (right), with its conventional cell outlined. Polyhedra are drawn round Ti and Al, and the bonds of K are left out.

## Framework F2

Framework F2 was taken from state S3. In its cell of 36 atoms, Al and Ti share sites, which gives 3003 arrangements. With the shared sites taken as alike it has space group Pm, and 2 symmetry operations map the cell on itself. 506 distinct ones were relaxed. A lattice cluster expansion proposed most of them, by importance sampling, but every energy is the potential's own. In 144 the atoms left the framework as they relaxed.

At 300 K, kT = 0.02585 eV. For F2, the 10 largest terms g exp(−ΔE/kT), with ΔE in eV for the cell of 36 atoms above its lowest ordering, and g the number of arrangements that an ordering stands for:
1 × exp(−0.0000/0.02585) = 1
1 × exp(−0.0170/0.02585) = 0.519
1 × exp(−0.0521/0.02585) = 0.1335
1 × exp(−0.0700/0.02585) = 0.06664
5.975 × exp(−0.9722/0.02585) = 2.779e-16
1 × exp(−0.9338/0.02585) = 2.058e-16
1 × exp(−0.9899/0.02585) = 2.35e-17
1 × exp(−1.4086/0.02585) = 2.167e-24
1 × exp(−1.4226/0.02585) = 1.264e-24
1 × exp(−1.4447/0.02585) = 5.368e-25
The other 496 orderings add 0.
Z = 1.719, so F = −kT ln Z = -0.0140 eV for the cell, or -0.39 meV/atom. The mean ΔE is 0.0119 eV, so S = ln Z + ⟨ΔE⟩/kT = 0.542 + 0.459 = 1.001 k for the cell, against ln 3003 = 8.007 k for a random arrangement.

At 900 K, kT = 0.07756 eV. For F2, the 10 largest terms g exp(−ΔE/kT), with ΔE in eV for the cell of 36 atoms above its lowest ordering, and g the number of arrangements that an ordering stands for:
1 × exp(−0.0000/0.07756) = 1
1 × exp(−0.0170/0.07756) = 0.8036
1 × exp(−0.0521/0.07756) = 0.5111
1 × exp(−0.0700/0.07756) = 0.4054
5.975 × exp(−0.9722/0.07756) = 2.149e-05
1 × exp(−0.9338/0.07756) = 5.904e-06
1 × exp(−0.9899/0.07756) = 2.865e-06
1 × exp(−1.4086/0.07756) = 1.294e-08
1 × exp(−1.4226/0.07756) = 1.081e-08
1 × exp(−1.4447/0.07756) = 8.127e-09
The other 496 orderings add 3.463e-08.
Z = 2.72, so F = −kT ln Z = -0.0776 eV for the cell, or -2.16 meV/atom. The mean ΔE is 0.0252 eV, so S = ln Z + ⟨ΔE⟩/kT = 1.001 + 0.325 = 1.326 k for the cell, against ln 3003 = 8.007 k for a random arrangement.

For F2 against temperature: the mean energy and the free energy of the arrangements (meV/atom above the lowest state, without vibrations), their entropy and heat capacity (k per atom), the lowest ordering's share, and the Warren–Cowley parameters of nearest shared sites (Al-Ti), which are negative where unlike neighbours are commoner than by chance. Where the atoms' sizes differ much, that shell can miss the longer bonds, and since the parameters are normalised by the overall composition they can then pass their usual bounds. An ordering's symmetry copies count as arrangements here. A random arrangement's entropy is 0.222 k per atom.
100 K: E +0.1, F 0.0, S 0.011, C 0.014, lowest 88%, α 0.52
200 K: E +0.3, F -0.1, S 0.021, C 0.016, lowest 69%, α 0.52
300 K: E +0.4, F -0.3, S 0.028, C 0.014, lowest 58%, α 0.52
450 K: E +0.6, F -0.7, S 0.033, C 0.010, lowest 48%, α 0.52
600 K: E +0.7, F -1.2, S 0.035, C 0.006, lowest 43%, α 0.52
750 K: E +0.7, F -1.6, S 0.036, C 0.004, lowest 39%, α 0.52
900 K: E +0.8, F -2.1, S 0.037, C 0.003, lowest 37%, α 0.52
1050 K: E +0.8, F -2.6, S 0.037, C 0.003, lowest 35%, α 0.52
1200 K: E +0.8, F -3.1, S 0.038, C 0.002, lowest 34%, α 0.52
1500 K: E +0.9, F -4.0, S 0.038, C 0.004, lowest 32%, α 0.52
1800 K: E +1.0, F -5.0, S 0.039, C 0.007, lowest 31%, α 0.52

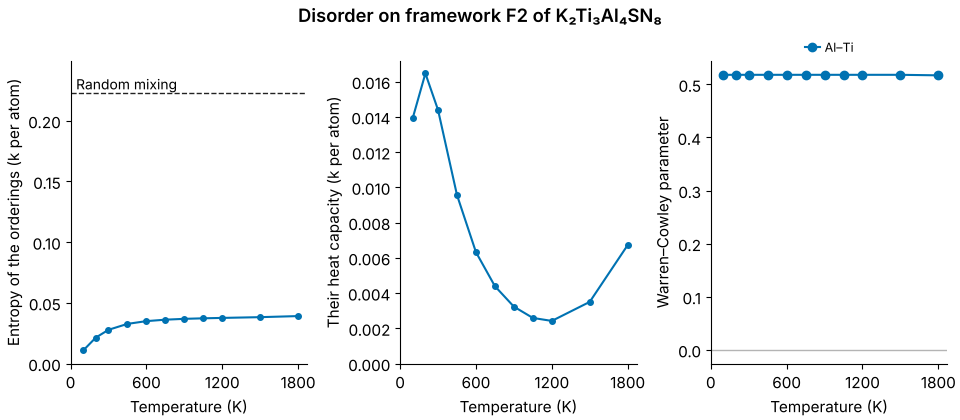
The orderings of framework F2 in equilibrium, without vibrations. Their entropy is 0.028 k per atom at 300 K and 0.037 at 900 K, against 0.222 for random mixing. A negative Warren–Cowley parameter means that unlike neighbours are commoner than by chance.

The lowest ordering of F2:
P1; a 3.142, b 5.265, c 29.942, α 88.8, β 87.1, γ 90.0
K 0.580 0.716 0.121
K 0.936 0.673 0.391
K 0.621 0.224 0.022
K 0.990 0.190 0.290
Ti 0.667 0.900 0.924
Ti 0.701 0.552 0.835
Ti 0.523 0.697 0.228
Ti 0.167 0.404 0.922
Ti 0.200 0.051 0.836
Ti 0.878 0.283 0.486
Al 0.753 0.915 0.740
Al 0.293 0.760 0.657
Al 0.834 0.934 0.573
Al 0.376 0.788 0.490
Al 0.253 0.415 0.740
Al 0.793 0.259 0.657
Al 0.335 0.437 0.573
Al 0.045 0.212 0.185
S 0.481 0.690 0.306
S 0.083 0.218 0.110
N 0.654 0.558 0.951
N 0.190 0.730 0.877
N 0.723 0.902 0.803
N 0.263 0.755 0.719
N 0.804 0.925 0.636
N 0.345 0.775 0.553
N 0.885 0.945 0.470
N 0.034 0.870 0.207
N 0.154 0.062 0.951
N 0.690 0.229 0.876
N 0.223 0.403 0.803
N 0.763 0.255 0.719
N 0.303 0.425 0.636
N 0.845 0.276 0.552
N 0.388 0.458 0.466
N 0.534 0.365 0.207
K has 5 or 7 S/N at 2.74–3.14 Å; Ti has 4 or 6 S/N at 1.84–2.33 Å; Al has 4 S/N at 1.86–2.26 Å.
Volume 13.74 Å³/atom. Energy +0.1 meV/atom.

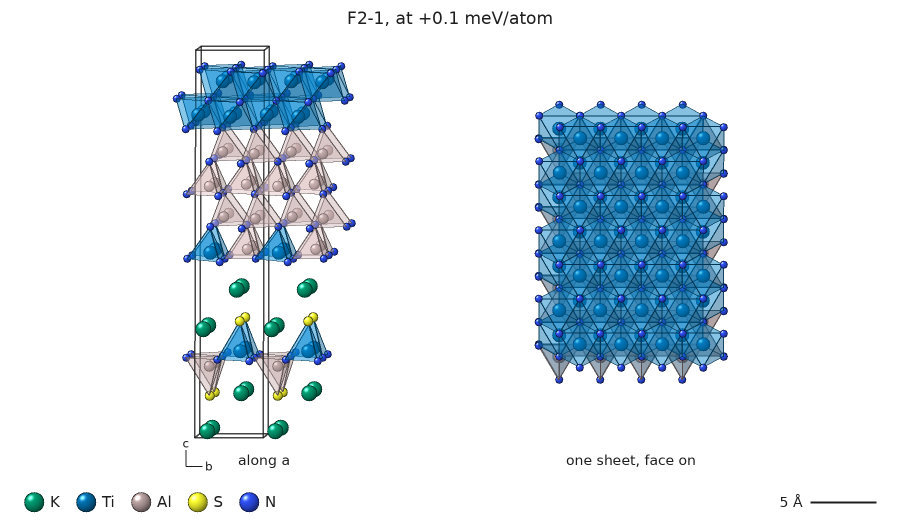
F2-1, at +0.1 meV/atom, seen along a (left) and as one sheet, face on (right), with its conventional cell outlined. Polyhedra are drawn round Ti and Al, and the bonds of K are left out.

The special quasirandom structure of F2, relaxed:
P1; a 3.107, b 5.332, c 30.516, α 91.8, β 92.9, γ 90.1
K 0.312 0.775 0.874
K 0.680 0.721 0.609
K 0.363 0.294 0.979
K 0.732 0.245 0.714
Ti 0.407 0.932 0.071
Ti 0.044 0.820 0.339
Ti 0.129 0.852 0.510
Ti 0.959 0.770 0.164
Ti 0.022 0.443 0.246
Ti 0.630 0.350 0.512
Al 0.453 0.278 0.164
Al 0.498 0.968 0.248
Al 0.587 0.004 0.425
Al 0.264 0.763 0.778
Al 0.909 0.440 0.074
Al 0.545 0.321 0.339
Al 0.087 0.499 0.425
Al 0.780 0.269 0.810
S 0.222 0.742 0.693
S 0.821 0.279 0.892
N 0.399 0.593 0.055
N 0.939 0.442 0.136
N 0.468 0.640 0.209
N 0.012 0.818 0.281
N 0.557 0.998 0.363
N 0.096 0.838 0.443
N 0.640 0.016 0.532
N 0.772 0.933 0.792
N 0.897 0.105 0.051
N 0.439 0.943 0.135
N 0.982 0.137 0.208
N 0.516 0.304 0.280
N 0.057 0.481 0.362
N 0.597 0.340 0.445
N 0.141 0.525 0.534
N 0.273 0.432 0.794
K has 5 or 7 S/N at 2.75–3.16 Å; Ti has 4 to 6 N at 1.78–2.28 Å (uncounted ones from 2.34); Al has 4 or 6 S/N at 1.82–2.59 Å.
Volume 14.02 Å³/atom. Energy +140.1 meV/atom.

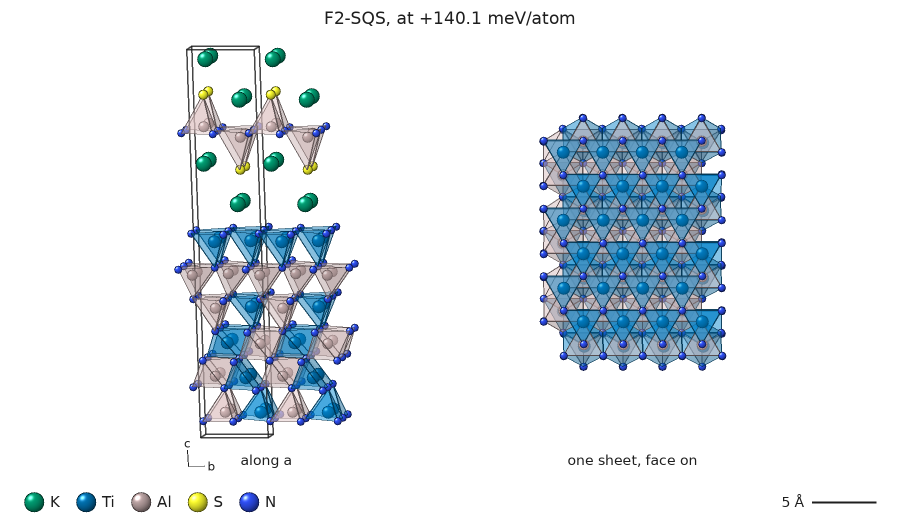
F2-SQS, at +140.1 meV/atom, seen along a (left) and as one sheet, face on (right), with its conventional cell outlined. Polyhedra are drawn round Ti and Al, and the bonds of K are left out.

## Framework F3

Framework F3 was taken from state S30. In its cell of 36 atoms, Al and Ti share sites, which gives 3003 arrangements. With the shared sites taken as alike it has space group Cm, and 2 symmetry operations map the cell on itself. 519 distinct ones were relaxed. A lattice cluster expansion proposed most of them, by importance sampling, but every energy is the potential's own. In 95 the atoms left the framework as they relaxed.

At 300 K, kT = 0.02585 eV. For F3, the 10 largest terms g exp(−ΔE/kT), with ΔE in eV for the cell of 36 atoms above its lowest ordering, and g the number of arrangements that an ordering stands for:
1 × exp(−0.0000/0.02585) = 1
1 × exp(−0.0009/0.02585) = 0.9671
5.06 × exp(−0.0540/0.02585) = 0.6257
1 × exp(−0.0513/0.02585) = 0.1373
1 × exp(−0.9410/0.02585) = 1.553e-16
1 × exp(−0.9912/0.02585) = 2.232e-17
1 × exp(−0.9963/0.02585) = 1.834e-17
1 × exp(−1.3898/0.02585) = 4.489e-24
1 × exp(−1.4077/0.02585) = 2.244e-24
1 × exp(−1.4098/0.02585) = 2.072e-24
The other 509 orderings add 0.
Z = 2.73, so F = −kT ln Z = -0.0260 eV for the cell, or -0.72 meV/atom. The mean ΔE is 0.0153 eV, so S = ln Z + ⟨ΔE⟩/kT = 1.004 + 0.591 = 1.595 k for the cell, against ln 3003 = 8.007 k for a random arrangement.

At 900 K, kT = 0.07756 eV. For F3, the 10 largest terms g exp(−ΔE/kT), with ΔE in eV for the cell of 36 atoms above its lowest ordering, and g the number of arrangements that an ordering stands for:
5.06 × exp(−0.0540/0.07756) = 2.521
1 × exp(−0.0000/0.07756) = 1
1 × exp(−0.0009/0.07756) = 0.9889
1 × exp(−0.0513/0.07756) = 0.5159
1 × exp(−0.9410/0.07756) = 5.375e-06
1 × exp(−0.9912/0.07756) = 2.816e-06
1 × exp(−0.9963/0.07756) = 2.637e-06
1 × exp(−1.3898/0.07756) = 1.65e-08
1 × exp(−1.4077/0.07756) = 1.309e-08
1 × exp(−1.4098/0.07756) = 1.275e-08
The other 509 orderings add 3.943e-08.
Z = 5.026, so F = −kT ln Z = -0.1252 eV for the cell, or -3.48 meV/atom. The mean ΔE is 0.0325 eV, so S = ln Z + ⟨ΔE⟩/kT = 1.615 + 0.420 = 2.034 k for the cell, against ln 3003 = 8.007 k for a random arrangement.

For F3 against temperature: the mean energy and the free energy of the arrangements (meV/atom above the lowest state, without vibrations), their entropy and heat capacity (k per atom), the lowest ordering's share, and the Warren–Cowley parameters of nearest shared sites (Al-Ti), which are negative where unlike neighbours are commoner than by chance. Where the atoms' sizes differ much, that shell can miss the longer bonds, and since the parameters are normalised by the overall composition they can then pass their usual bounds. An ordering's symmetry copies count as arrangements here. A random arrangement's entropy is 0.222 k per atom.
100 K: E 0.0, F -0.1, S 0.020, C 0.007, lowest 52%, α 0.52
200 K: E +0.2, F -0.4, S 0.033, C 0.028, lowest 45%, α 0.52; 10% rests on samples worth 1 independent ones
300 K: E +0.4, F -0.7, S 0.044, C 0.024, lowest 37%, α 0.52; 23% rests on samples worth 1 independent ones
450 K: E +0.7, F -1.3, S 0.052, C 0.013, lowest 29%, α 0.52; 36% rests on samples worth 1 independent ones
600 K: E +0.8, F -2.0, S 0.054, C 0.007, lowest 24%, α 0.52; 43% rests on samples worth 1 independent ones
750 K: E +0.9, F -2.7, S 0.056, C 0.005, lowest 22%, α 0.52; 47% rests on samples worth 1 independent ones
900 K: E +0.9, F -3.5, S 0.057, C 0.003, lowest 20%, α 0.52; 50% rests on samples worth 1 independent ones
1050 K: E +1.0, F -4.2, S 0.057, C 0.002, lowest 19%, α 0.52; 52% rests on samples worth 1 independent ones
1200 K: E +1.0, F -4.9, S 0.057, C 0.002, lowest 18%, α 0.52; 54% rests on samples worth 1 independent ones
1500 K: E +1.0, F -6.4, S 0.058, C 0.002, lowest 17%, α 0.52; 56% rests on samples worth 1 independent ones
1800 K: E +1.1, F -7.9, S 0.058, C 0.002, lowest 16%, α 0.52; 57% rests on samples worth 1 independent ones

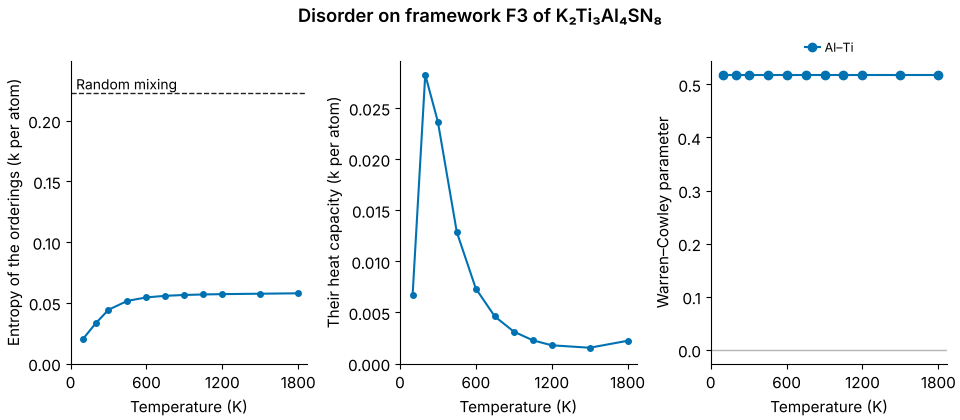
The orderings of framework F3 in equilibrium, without vibrations. Their entropy is 0.044 k per atom at 300 K and 0.057 at 900 K, against 0.222 for random mixing. A negative Warren–Cowley parameter means that unlike neighbours are commoner than by chance.

The lowest ordering of F3:
P1; a 3.143, b 5.265, c 29.944, α 91.2, β 93.0, γ 90.1
K 0.795 0.269 0.560
K 0.425 0.317 0.828
K 0.745 0.766 0.459
K 0.375 0.796 0.729
Ti 0.696 0.093 0.360
Ti 0.642 0.442 0.272
Ti 0.195 0.589 0.359
Ti 0.142 0.942 0.273
Ti 0.475 0.710 0.922
Ti 0.326 0.778 0.624
Al 0.601 0.078 0.177
Al 0.059 0.233 0.093
Al 0.518 0.059 0.010
Al 0.976 0.205 0.926
Al 0.846 0.292 0.666
Al 0.101 0.578 0.177
Al 0.559 0.734 0.093
Al 0.017 0.556 0.010
S 0.882 0.298 0.743
S 0.288 0.768 0.547
N 0.709 0.436 0.387
N 0.171 0.263 0.313
N 0.632 0.091 0.240
N 0.090 0.238 0.156
N 0.549 0.068 0.072
N 0.008 0.218 0.989
N 0.467 0.047 0.907
N 0.837 0.950 0.646
N 0.210 0.931 0.388
N 0.671 0.764 0.313
N 0.132 0.590 0.239
N 0.591 0.738 0.156
N 0.049 0.569 0.072
N 0.507 0.717 0.989
N 0.965 0.535 0.903
N 0.336 0.446 0.646
K has 5 or 7 S/N at 2.73–3.13 Å; Ti has 4 or 6 S/N at 1.84–2.31 Å; Al has 4 S/N at 1.86–2.30 Å.
Volume 13.74 Å³/atom. Energy 0.0 meV/atom.

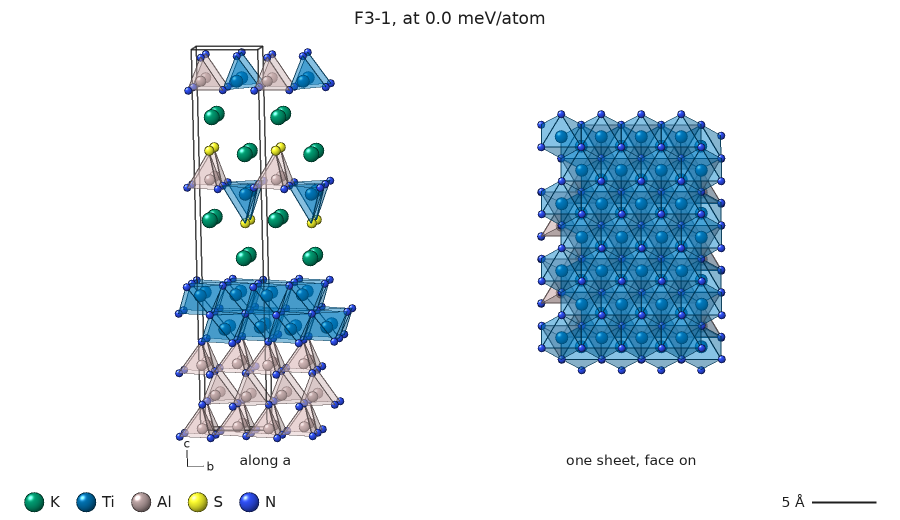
F3-1, at 0.0 meV/atom, seen along a (left) and as one sheet, face on (right), with its conventional cell outlined. Polyhedra are drawn round Ti and Al, and the bonds of K are left out.

The special quasirandom structure of F3, relaxed:
P1; a 3.156, b 5.292, c 30.091, α 91.4, β 92.9, γ 90.3
K 0.233 0.793 0.444
K 0.604 0.751 0.174
K 0.278 0.296 0.543
K 0.651 0.275 0.274
Ti 0.365 0.306 0.723
Ti 0.458 0.949 0.809
Ti 0.516 0.996 0.991
Ti 0.181 0.786 0.335
Ti 0.891 0.454 0.810
Ti 0.557 0.352 0.079
Al 0.316 0.965 0.629
Al 0.974 0.808 0.904
Al 0.056 0.848 0.076
Al 0.821 0.456 0.632
Al 0.848 0.821 0.721
Al 0.474 0.315 0.904
Al 0.015 0.489 0.989
Al 0.701 0.282 0.377
S 0.144 0.772 0.258
S 0.737 0.293 0.452
N 0.315 0.620 0.617
N 0.856 0.475 0.698
N 0.432 0.633 0.772
N 0.941 0.807 0.844
N 0.486 0.977 0.928
N 0.025 0.821 0.012
N 0.565 0.009 0.092
N 0.190 0.124 0.356
N 0.808 0.124 0.612
N 0.342 0.974 0.696
N 0.884 0.133 0.770
N 0.448 0.305 0.844
N 0.986 0.478 0.928
N 0.526 0.349 0.013
N 0.067 0.524 0.100
N 0.690 0.618 0.356
K has 5 or 7 S/N at 2.76–3.22 Å; Ti has 4 or 6 S/N at 1.86–2.34 Å (uncounted ones from 2.32); Al has 4 S/N at 1.81–2.26 Å (uncounted ones from 2.33); Ti–Ti contacts of 2.96–2.99 Å.
Volume 13.94 Å³/atom. Energy +128.1 meV/atom.

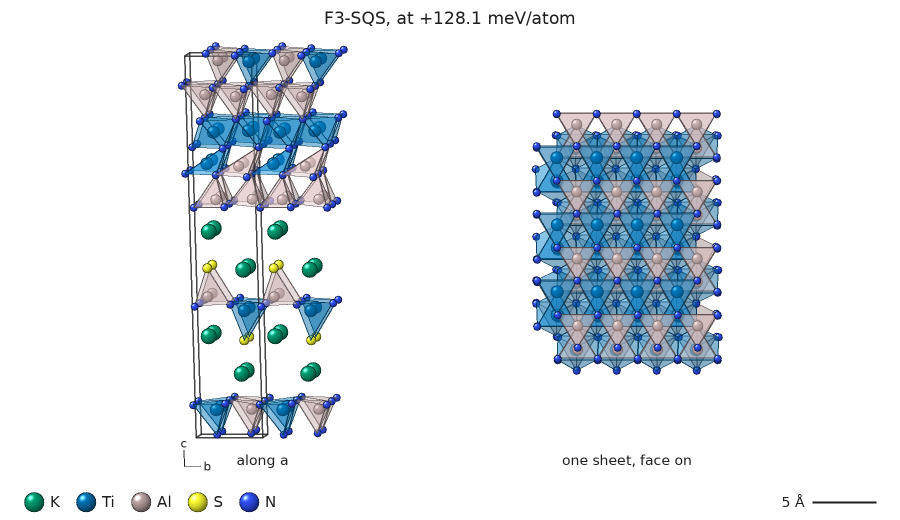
F3-SQS, at +128.1 meV/atom, seen along a (left) and as one sheet, face on (right), with its conventional cell outlined. Polyhedra are drawn round Ti and Al, and the bonds of K are left out.

## Competing phases

167 phases of these elements were relaxed in the same potential. They are known or predicted structures, some with an element swapped. The lowest mixture of them with the composition K2Ti3Al4SN8, by shares of the atoms, with formation energies in eV per atom:
0.4444 of AlN (P63mc), -1.6072
0.1667 of K2S (Fm-3m), -1.2451
0.3333 of TiN (Fm-3m), -1.7738
0.0556 of N2 (Pa-3), 0.0000
The mixture's formation energy is -1.5131 and that of the lowest state of K2Ti3Al4SN8 is -1.3511 eV per atom, so the crystal lies 162.0 meV/atom above the mixture at 0 K, without zero-point energy. At 0 K in this potential, K2Ti3Al4SN8 is unstable against decomposition into AlN, K2S, TiN and N2. A competing phase that the list lacks would raise that height.

Other phases, with the space group that each started in, its formation energy in eV per atom and its height in meV per atom above that mixture's plane, which isn't unique, as the mixture has fewer phases than elements:
K4TiS4 (P-43n) -1.504, 0
N2 (P42/mnm) 0.000, 0
N2 (R-3c) 0.002, +2
K4TiS4 (P42/nmc) -1.491, +12
K2S (Pnma) -1.227, +18
K3AlS3 (C2/m) -1.505, +24
AlN (F-43m) -1.581, +26
K9AlS7 (P21/c) -1.335, +28
K3AlS3 (P21/c) -1.500, +29
K5S3 (I4/m) -1.200, +46
K2S (P63/mmc) -1.184, +61
Ti4N5 (I4/m) -1.494, +83
TiN (R3m) -1.684, +90
K5Ti2S6 (C2/c) -1.504, +99
K3TiS3 (C2/m) -1.465, +112
K2TiS3 (C2/c) -1.515, +118
K2TiS3 (Cmcm) -1.514, +119
KS (P-62m) -1.119, +129
KS (P63/mmc) -1.108, +140
KS (Immm) -1.095, +153
KAlS2 (C2/c) -1.565, +177
KAlS2 (I4/mcm) -1.515, +226
Ti6N5 (C2/m) -1.690, +245
Ti2SN2 (P63/mmc) -1.406, +264
K2S3 (Cmc21) -0.960, +289
Ti2SN2 (P-3m1) -1.381, +290
KTiS2 (R-3m) -1.529, +296
K2S3 (Pnma) -0.941, +309
K2Ti2S5 (C2/c) -1.451, +311
KTiS2 (R3m) -1.514, +311
KN3 (I4/mcm) 0.004, +314
KTi2N3 (Cmcm) -1.071, +318
KTiS2 (P-3m1) -1.504, +321
K2Ti3S6 (C2/m) -1.556, +323
KN3 (P4/mmm) 0.028, +338
KN3 (C2/m) 0.030, +339
KN3 (R-3m) 0.030, +339
KTi2S4 (Pmmn) -1.561, +348
KTi2S4 (C2/m) -1.536, +373
KN2 (I4/mmm) -0.003, +410
Ti4N3 (Cmmm) -1.603, +424
KTi3S6 (R-3) -1.518, +424
KN2 (Immm) 0.013, +426
KS2 (I-42d) -0.809, +442
K4Ti3S14 (C2/c) -1.123, +458
KTi4S8 (R-3m) -1.483, +477
KTi5S8 (C2/m) -1.585, +489
K3Al13S21 (Cm) -1.407, +536
K2S5 (P212121) -0.709, +542
KTi8S16 (P-3m1) -1.444, +545
KTi6S8 (P-3) -1.621, +551
KTi10S16 (P2/c) -1.553, +552
K2S5 (Pnma) -0.693, +559
KAl5S8 (C2/m) -1.373, +582
KTi12S16 (P-1) -1.617, +588
Ti2S3 (Cc) -1.569, +604
K2S5 (P212121) -0.643, +608
Ti5S8 (C2/m) -1.528, +610
Ti7S12 (P-1) -1.489, +612
Ti3N2 (R-3m) -1.514, +614
Ti13S24 (P-1) -1.444, +618
Ti2S3 (R-3) -1.551, +623
Ti2S3 (P-31c) -1.551, +623
TiS2 (P-3m1) -1.396, +624
Ti2S3 (C2/m) -1.549, +624
KS3 (P21/c) -0.619, +634
Ti4AlS8 (F-43m) -1.474, +638
KS3 (P-1) -0.611, +642
TiS2 (R-3m) -1.369, +652
Ti5S8 (Pm) -1.486, +652
Ti5S8 (Cm) -1.486, +652
KS3 (Amm2) -0.599, +654
Ti3S4 (P63/m) -1.579, +660
TiS2 (C2/m) -1.358, +663
Ti3N2 (R-3c) -1.465, +663
Ti3S4 (C2/m) -1.564, +675
KS3 (C2) -0.573, +680
Ti4AlN3 (P63/mmc) -1.495, +681
Ti3S4 (Cmmm) -1.523, +716
Al2S3 (I41/amd) -1.322, +718
Al2S3 (P61) -1.309, +731
Al2S3 (Cc) -1.309, +731
TiS3 (P21/m) -1.098, +732
Ti8N5 (P-4m2) -1.437, +746
Al2S3 (R-3c) -1.293, +747
TiS (P-6m2) -1.617, +785
Al11S16 (P-4m2) -1.268, +786
Al7S10 (R32) -1.269, +794
Al5S8 (F-43m) -1.181, +829
TiS (P63/mmc) -1.558, +845
TiS (Pnma) -1.556, +846
Ti3AlN2 (P63/mmc) -1.381, +928
Ti2N (P42/mnm) -1.319, +1046
Ti2N (I41/amd) -1.304, +1061
AlS (P63/mmc) -1.079, +1157
AlS (R-3m) -1.072, +1164
K (Fm-3m) 0.000, +1239
K (R-3m) 0.001, +1240
K (P63/mmc) 0.001, +1240
K (Im-3m) 0.003, +1242
S (Fddd) 0.000, +1257
S (P2/c) 0.002, +1259
S (P21) 0.003, +1259
S (P212121) 0.007, +1264
Ti2AlN (P63/mmc) -1.187, +1390
Ti5N2 (C2/c) -1.095, +1439
Ti2S (Pnnm) -1.154, +1630
Ti2S (Pnma) -1.138, +1646
Ti3N (P6322) -0.969, +1692
Ti3AlN (Cmcm) -0.989, +1783
Ti3AlN (Pm-3m) -0.938, +1834
Ti8S3 (C2/m) -0.941, +1982
Ti4N (Cmmm) -0.773, +2065
Ti3S (Cmcm) -0.865, +2110
Ti3S (P42/n) -0.864, +2111
Ti6Al2N (P-3m1) -0.658, +2421
K2Al3 (I4/mmm) 0.014, +2438
Ti9S2 (I41/amd) -0.607, +2524
Ti9S2 (Pbam) -0.592, +2539
KAl3 (I-4m2) 0.028, +2749
KAl4 (I4/mmm) 0.033, +2852
TiAl2 (I41/amd) -0.424, +2902
TiAl3 (I4/mmm) -0.394, +2904
TiAl2 (Cmmm) -0.421, +2905
TiAl3 (I4/mmm) -0.391, +2906
Ti3Al7 (C2/m) -0.403, +2912
Ti5Al11 (P4mm) -0.398, +2920
Ti3Al5 (I4/mmm) -0.409, +2930
Ti2Al3 (P4/m) -0.414, +2934
Ti3Al5 (Pmmm) -0.403, +2936
TiAl3 (Pm-3m) -0.361, +2937
Ti3Al5 (P4/mmm) -0.385, +2954
Ti2Al3 (Fdd2) -0.375, +2973
TiAl (P4/mmm) -0.397, +2984
Ti4Al5 (I4/mmm) -0.353, +3010
Ti6Al7 (R-3m) -0.351, +3017
TiAl (Cmcm) -0.355, +3026
Ti4Al3 (P6/mmm) -0.340, +3065
Ti5Al4 (P63/mcm) -0.327, +3072
Ti3Al2 (R-3m) -0.298, +3116
TiAl7 (Fm-3m) -0.139, +3117
Ti2Al (P63/mmc) -0.307, +3129
Ti5Al3 (Cmmm) -0.282, +3141
Ti5Al3 (I4/mcm) -0.264, +3158
TiAl12 (Im-3) -0.070, +3170
Ti3Al (P63/mmc) -0.268, +3197
Ti5Al2 (C2/m) -0.241, +3211
Al (Fm-3m) 0.000, +3214
Ti8Al3 (C2/m) -0.239, +3218
Al (P63/mmc) 0.014, +3229
Ti3Al (I4/mmm) -0.236, +3229
Ti3Al (Pm-3m) -0.234, +3231
Al (P63/mmc) 0.035, +3249
Al (Im-3m) 0.105, +3319
Ti5Al (P-62m) -0.147, +3345
Ti8Al (I4/mmm) -0.071, +3439
Ti (P63/mmc) 0.000, +3548
Ti (P6/mmm) 0.010, +3557
Ti (Fm-3m) 0.069, +3616

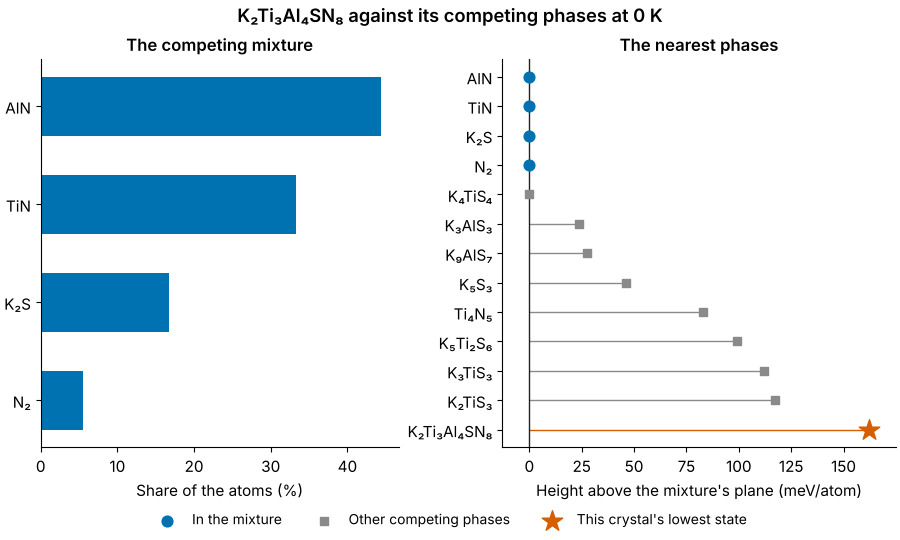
At 0 K the lowest state of K2Ti3Al4SN8 lies 162.0 meV/atom above the lowest mixture of the competing phases that were tried, which by shares of the atoms is 44% AlN, 33% TiN, 17% K2S and 5.6% N2. On the right, the lowest form of each nearby phase is set against a plane through the mixture's energies. With fewer phases than elements that plane isn't unique, so the other phases' heights depend on its choice.

## The polymorphs against temperature

A polymorph is one ordered structure, or one framework with all its orderings, and states of nearly the same structure count as one. Its free energy is its static energy, with the free energy of its own orderings if it has any, plus harmonic vibrations, which for a framework are interpolated between those of up to three orderings. The symmetry copies of a framework's lowest ordering don't count as entropy in it. Polymorphs don't mix: at each temperature the crystal takes the one of lowest free energy. The harmonic estimate flatters floppy frameworks, above all when hot, and knows nothing of melting. Orderings are worked out for only a few frameworks at most, so any other polymorph has no entropy of mixing, and its free energy is an upper bound.

The polymorphs in order of free energy at 300 K, with the space group (at a tolerance of its own, so it can differ from the other tables') and the volume in Å³/atom of the lowest state, and the energy in meV per atom above the products: static, and then the free energy at 100, 300, 600 and 900 K:
F3, Cm, 13.74: +162.0; +162.9, +170.9, +181.9, +192.2 (orderings of one framework, which takes in F1)
F2, P1, 13.74: +162.1; +163.1, +171.5, +183.5, +194.6 (orderings of one framework)
S37, P1, 13.88: +181.6; +182.2, +190.0, +201.1, +211.6
S62, Cm, 13.85: +187.7; +188.3, +195.8, +206.6, +216.8
S50, P1, 14.71: +186.3; +188.1, +196.0, +207.8, +219.0
S66, P1, 13.87: +188.3; +189.0, +197.2, +209.1, +220.3
S73, P1, 14.79: +189.3; +190.7, +197.8, +208.4, +218.4
S46, R3m, 11.95: +186.0; +187.4, +198.1, +213.6, +228.3
S49, R3m, 11.95: +186.2; +187.5, +198.1, +213.6, +228.2
S78, P1, 14.81: +189.7; +191.2, +198.3, +208.9, +218.9
S51, R3m, 11.96: +186.4; +187.7, +198.3, +213.7, +228.3
S55, R3m, 11.96: +186.8; +188.1, +198.4, +213.4, +227.6
S54, R3m, 11.95: +186.8; +188.1, +198.5, +213.5, +227.7
S53, R3m, 11.96: +186.7; +187.9, +198.5, +213.8, +228.3
S92, Pm, 14.21: +191.1; +191.7, +199.3, +210.3, +220.6
S52, Cm, 11.95: +186.7; +188.2, +199.4, +215.7, +231.2
S83, P1, 14.71: +190.1; +191.7, +199.4, +210.7, +221.6
S251, Cm, 13.83: +201.2; +199.3, +204.3, +210.8, +216.5 (soft modes, so its free energy is rough)
S267, Cm, 13.84: +201.7; +199.9, +204.8, +211.3, +217.1 (vibrations borrowed from the most alike state; soft modes, so its free energy is rough)
S248, P1, 13.60: +201.0; +199.6, +205.6, +213.7, +221.0 (vibrations borrowed from the most alike state)

Would K2Ti3Al4SN8 split into other compounds? At each temperature in K, its lowest polymorph, that polymorph's free energy in meV per atom above the products', so that it splits where this is positive, and the reaction:
0 (static): S1, +162.0; K2Ti3Al4SN8 → 4 AlN + K2S + 3 TiN + N (as solid N2)
100: F3, +162.9; 2 K2Ti3Al4SN8 → 8 AlN + 2 K2S + 6 TiN + N2 (gas)
200: F3, +167.0; 2 K2Ti3Al4SN8 → 8 AlN + 2 K2S + 6 TiN + N2 (gas)
300: F3, +170.9; 2 K2Ti3Al4SN8 → 8 AlN + 2 K2S + 6 TiN + N2 (gas)
450: F3, +176.6; 2 K2Ti3Al4SN8 → 8 AlN + 2 K2S + 6 TiN + N2 (gas)
600: F3, +181.9; 2 K2Ti3Al4SN8 → 8 AlN + 2 K2S + 6 TiN + N2 (gas)
750: F3, +187.1; 2 K2Ti3Al4SN8 → 8 AlN + 2 K2S + 6 TiN + N2 (gas)
900: F3, +192.2; 2 K2Ti3Al4SN8 → 8 AlN + 2 K2S + 6 TiN + N2 (gas)

In this potential, at 100, 200, 300, 450, 600, 750 and 900 K K2Ti3Al4SN8 is unstable, and would split into AlN, K2S, TiN and N2 gas. The products are the lowest mixture of the competing phases at each temperature, as ordered harmonic solids or ideal gases at 1 bar. There are no liquids, so a temperature at which a gas appears is rough. They form no solid solutions, which flatters a hot crystal. Nothing here says how fast it would split. N2 had over 1% of imaginary modes in a small supercell, which were counted as real, so the products' free energy is rough.

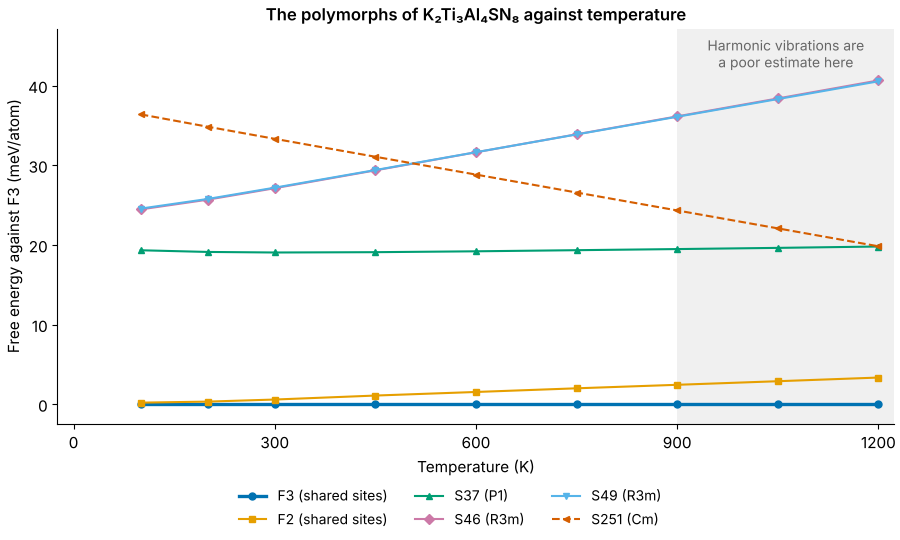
The free energies of the 6 polymorphs that come nearest to the lowest at some temperature up to 900 K, each with harmonic vibrations and any orderings of its own. The lowest is F3 from 100 to 900 K. The next is F2 at 300 K, 0.6 meV/atom higher, and F2 at 900 K, 2.4 meV/atom higher. Dashed lines are rough: S251 owes much to soft modes, where the harmonic estimate is poor.

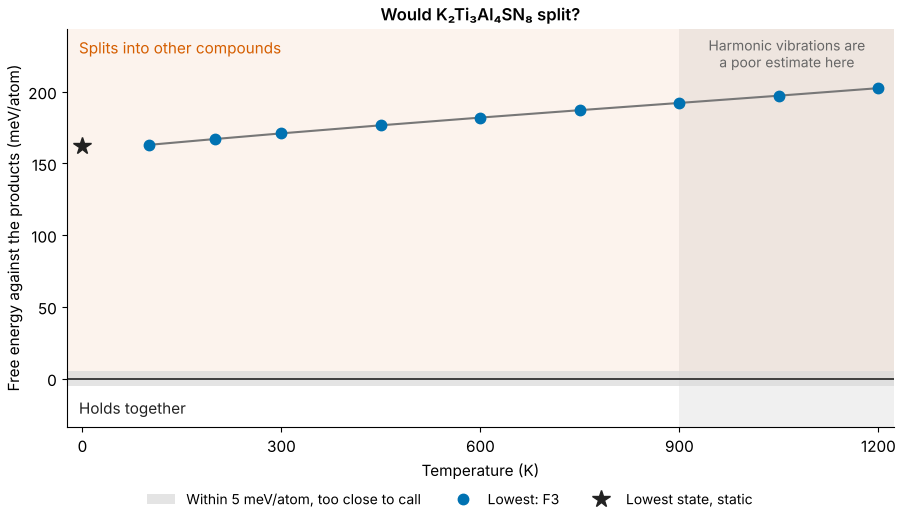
The free energy of the lowest polymorph against the lowest products at each temperature, in the learned potential with harmonic vibrations on both sides. It lies at +170.9 meV/atom at 300 K and +192.2 at 900 K. The products are AlN, K2S, TiN and N2 gas at 300 K, and the same at 900 K. They form no solid solutions, and nothing is allowed to melt.
